# Raman spectrum: TlPd2Cl5, polymorph S1

The nominal charges in TlPd2Cl5 are Tl +1, Pd +2 and Cl -1.

The state of this polymorph that was run is S3.

## The Raman tensors

A vibration scatters light if it changes the polarisability. The modes are from r²SCAN+rVV10. Third-order perturbation theory in r²SCAN, in our DFT code, gives how a shift of each atom changes the cell's polarisability. It also gives an estimate of its own error.

It returned these slopes of the polarisability in Å², for a shift of each atom along each axis, and 0.0902 Å² as its estimate of any one's error. They were then made to sum to zero over the atoms, and averaged over the symmetry.

| Atom | Shift | xx | yy | zz | yz | xz | xy |
| --- | --- | --- | --- | --- | --- | --- | --- |
| Cl1 | x | -24.1486 | -6.7822 | -16.1497 | -3.2686 | 0.7966 | -2.0737 |
| Cl1 | y | -14.7782 | -10.5378 | -13.8901 | -14.0587 | 3.7324 | -5.1642 |
| Cl1 | z | -16.2338 | -9.8882 | -30.0588 | -8.3441 | -4.6502 | -2.1117 |
| Cl2 | x | -23.6400 | 0.4451 | -4.7485 | 0.0291 | 12.9337 | -0.5492 |
| Cl2 | y | -10.3597 | 10.7413 | 6.7037 | 3.3157 | 7.2987 | -4.8398 |
| Cl2 | z | 17.0361 | 5.8644 | 20.5727 | 2.6954 | -8.5212 | -4.1157 |
| Cl3 | x | 14.2705 | 1.5413 | 4.6681 | 2.2642 | -11.2109 | 8.8870 |
| Cl3 | y | 3.9738 | 13.8424 | 8.2848 | -5.6519 | 2.8687 | 5.4191 |
| Cl3 | z | -4.1429 | -6.7096 | -27.8672 | 4.7627 | -1.8090 | -3.8261 |
| Cl4 | x | -0.0629 | -0.3575 | 6.3341 | 1.5599 | 2.2321 | -4.7459 |
| Cl4 | y | -11.3691 | -21.1575 | -5.8490 | -1.9109 | 5.5328 | 0.5768 |
| Cl4 | z | -7.4449 | 0.6932 | -7.7542 | -10.7164 | 8.8626 | -1.6658 |
| Cl5 | x | 24.1486 | 6.7822 | 16.1497 | 3.2686 | -0.7966 | 2.0737 |
| Cl5 | y | 14.7782 | 10.5378 | 13.8901 | 14.0587 | -3.7324 | 5.1642 |
| Cl5 | z | 16.2338 | 9.8882 | 30.0588 | 8.3441 | 4.6502 | 2.1117 |
| Cl6 | x | 0.0629 | 0.3575 | -6.3341 | -1.5599 | -2.2321 | 4.7459 |
| Cl6 | y | 11.3691 | 21.1575 | 5.8490 | 1.9109 | -5.5328 | -0.5768 |
| Cl6 | z | 7.4449 | -0.6932 | 7.7542 | 10.7164 | -8.8626 | 1.6658 |
| Cl7 | x | -10.9571 | -7.3638 | -13.2173 | -2.6983 | -9.3790 | -6.2756 |
| Cl7 | y | -15.4634 | -19.3173 | -16.7119 | -5.5037 | -6.6423 | -4.1325 |
| Cl7 | z | -15.1656 | -4.6191 | -22.9653 | -7.3678 | -10.3825 | -0.6500 |
| Cl8 | x | 10.9571 | 7.3638 | 13.2173 | 2.6983 | 9.3790 | 6.2756 |
| Cl8 | y | 15.4634 | 19.3173 | 16.7119 | 5.5037 | 6.6423 | 4.1325 |
| Cl8 | z | 15.1656 | 4.6191 | 22.9653 | 7.3678 | 10.3825 | 0.6500 |
| Cl9 | x | 23.6400 | -0.4451 | 4.7485 | -0.0291 | -12.9337 | 0.5492 |
| Cl9 | y | 10.3597 | -10.7413 | -6.7037 | -3.3157 | -7.2987 | 4.8398 |
| Cl9 | z | -17.0361 | -5.8644 | -20.5727 | -2.6954 | 8.5212 | 4.1157 |
| Cl10 | x | -14.2705 | -1.5413 | -4.6681 | -2.2642 | 11.2109 | -8.8870 |
| Cl10 | y | -3.9738 | -13.8424 | -8.2848 | 5.6519 | -2.8687 | -5.4191 |
| Cl10 | z | 4.1429 | 6.7096 | 27.8672 | -4.7627 | 1.8090 | 3.8261 |
| Pd1 | x | 9.4740 | 2.4385 | 4.1254 | 2.6918 | -6.8017 | -4.3938 |
| Pd1 | y | -11.5295 | -0.7753 | 4.7242 | 1.9540 | -2.4450 | -0.9103 |
| Pd1 | z | -8.8923 | -0.5143 | -10.2820 | 1.2752 | -2.9489 | -3.6451 |
| Pd2 | x | -9.4740 | -2.4385 | -4.1254 | -2.6918 | 6.8017 | 4.3938 |
| Pd2 | y | 11.5295 | 0.7753 | -4.7242 | -1.9540 | 2.4450 | 0.9103 |
| Pd2 | z | 8.8923 | 0.5143 | 10.2820 | -1.2752 | 2.9489 | 3.6451 |
| Pd3 | x | 9.0579 | -0.5839 | 5.3173 | 4.4219 | -0.0496 | -3.5279 |
| Pd3 | y | 16.3291 | 11.7167 | 11.7664 | -3.7215 | 1.0255 | -3.4504 |
| Pd3 | z | -1.3209 | -5.0412 | 0.6140 | -0.1566 | 0.1857 | 3.8120 |
| Pd4 | x | -9.0579 | 0.5839 | -5.3173 | -4.4219 | 0.0496 | 3.5279 |
| Pd4 | y | -16.3291 | -11.7167 | -11.7664 | 3.7215 | -1.0255 | 3.4504 |
| Pd4 | z | 1.3209 | 5.0412 | -0.6140 | 0.1566 | -0.1857 | -3.8120 |
| Tl1 | x | 3.2658 | 1.2518 | -0.3916 | -0.3427 | 1.1339 | 0.5165 |
| Tl1 | y | -1.6453 | -1.7609 | -4.4997 | 4.4639 | 1.0841 | -0.9420 |
| Tl1 | z | 1.2076 | 7.1498 | -3.3943 | 0.6280 | -0.8338 | -1.0445 |
| Tl2 | x | -3.2658 | -1.2518 | 0.3916 | 0.3427 | -1.1339 | -0.5165 |
| Tl2 | y | 1.6453 | 1.7609 | 4.4997 | -4.4639 | -1.0841 | 0.9420 |
| Tl2 | z | -1.2076 | -7.1498 | 3.3943 | -0.6280 | 0.8338 | 1.0445 |

Summing over the atoms with a mode's eigenvector, over the roots of the masses, gives its Raman tensor, in Å²/√amu. A degenerate mode has one for each partner.

| cm⁻¹ | Symmetry | xx | yy | zz | yz | xz | xy |
| --- | --- | --- | --- | --- | --- | --- | --- |
| 28.8 | Ag | 0.311 | 0.439 | -0.018 | 0.054 | 0.023 | -0.045 |
| 31.2 | Ag | -1.225 | 0.134 | -0.437 | 0.117 | 0.715 | 0.241 |
| 38.6 | Ag | -0.471 | 0.479 | 0.198 | 0.124 | -0.057 | 0.326 |
| 52.6 | Ag | -0.977 | -0.468 | -0.767 | -0.834 | 0.156 | 0.012 |
| 55.8 | Ag | 1.987 | 0.237 | 0.412 | 0.289 | -0.784 | -0.968 |
| 73.5 | Ag | -0.156 | 0.026 | -0.444 | 1.222 | -1.114 | -0.359 |
| 84.6 | Ag | 1.544 | 1.409 | -0.766 | -0.444 | -1.040 | 0.651 |
| 89.6 | Ag | -0.011 | 0.575 | -0.323 | -0.806 | -0.486 | -1.077 |
| 98.1 | Ag | -0.858 | -0.984 | -1.974 | 1.104 | -1.141 | 0.563 |
| 111.0 | Ag | -2.936 | -0.249 | -2.614 | 0.461 | -0.259 | -0.025 |
| 127.4 | Ag | 0.604 | 2.558 | 0.350 | 0.963 | -0.463 | 0.110 |
| 133.6 | Ag | 2.576 | 0.237 | 2.926 | 1.525 | 0.103 | 0.346 |
| 145.6 | Ag | 1.505 | 0.781 | 0.296 | -0.239 | -0.436 | 0.692 |
| 169.8 | Ag | 1.902 | 0.414 | 1.449 | -0.447 | -1.736 | 0.303 |
| 183.1 | Ag | 2.300 | -0.238 | 2.614 | 1.093 | -0.477 | -0.234 |
| 198.7 | Ag | -1.506 | -2.285 | 2.400 | 0.120 | -0.078 | -1.236 |
| 262.3 | Ag | -2.167 | 0.241 | -3.131 | -1.927 | -0.938 | -0.090 |
| 268.8 | Ag | 2.649 | 1.399 | 3.563 | -2.146 | -1.888 | 1.130 |
| 285.3 | Ag | -5.205 | -6.735 | -7.667 | -2.682 | 0.729 | 0.533 |
| 307.6 | Ag | 4.212 | -0.538 | 2.045 | 2.170 | -3.422 | 2.103 |
| 313.2 | Ag | -1.164 | 3.535 | 3.392 | 0.181 | 3.676 | 1.695 |
| 319.0 | Ag | 1.126 | -0.737 | -4.650 | -0.377 | -1.314 | -0.376 |
| 331.3 | Ag | -7.254 | -2.153 | -4.378 | -1.367 | 0.641 | -1.372 |
| 338.1 | Ag | -5.722 | -2.934 | -6.963 | -1.260 | -2.532 | -0.982 |

## The lines of a powder

A powder sees only a tensor's mean a and its anisotropy γ, summed in squares over any partners. The activity, here for each primitive cell, is 45a² + 7γ², and the depolarisation ratio is 3γ²/(45a² + 4γ²), which is 0.75 unless the mode keeps the whole symmetry. For the strongest line, at 285 cm⁻¹ (Ag), a² = 42.7109 and γ² = 28.6693 Å⁴/amu, so 45a² + 7γ² = 2122.68. A line's area is the activity times (ν₀ − ν)⁴ (n + 1)/ν, where ν₀ is the laser's 18,797 cm⁻¹ and n is the mode's occupation, here 0.341 at 300 K. As the share of the light that is sent straight back, this line's is 1798 × 10⁻⁹ per cm and steradian.

| cm⁻¹ | Symmetry | a² | γ² | Activity (Å⁴/amu) | Depolarisation | Area (strongest = 100) | Kinetic energy and motion |
| --- | --- | --- | --- | --- | --- | --- | --- |
| 28.8 | Ag | 0.0597 | 0.183 | 3.97 | 0.16 | 11.3 | Tl 98% |
| 31.2 | Ag | 0.259 | 3.15 | 33.7 | 0.39 | 82.0 | Tl 79% |
| 38.6 | Ag | 0.0047 | 1.09 | 7.82 | 0.72 | 12.7 | Tl 88% |
| 52.6 | Ag | 0.544 | 2.36 | 40.9 | 0.21 | 36.8 | Cl 52%, Pd 45% |
| 55.8 | Ag | 0.772 | 7.69 | 88.6 | 0.35 | 71.1 | Pd 38%, Cl 36%, Tl 26% |
| 73.5 | Ag | 0.0365 | 8.76 | 63.0 | 0.72 | 30.3 | Cl 54%, Pd 43% |
| 84.6 | Ag | 0.532 | 10.2 | 95.0 | 0.47 | 35.2 | Cl 61%, Pd 38% |
| 89.6 | Ag | 0.0065 | 6.76 | 47.6 | 0.74 | 15.9 | Pd 57%, Cl 43% |
| 98.1 | Ag | 1.62 | 9.63 | 140 | 0.26 | 39.8 | Pd 61%, Cl 38% |
| 111.0 | Ag | 3.74 | 7.30 | 219 | 0.11 | 49.8 | Cl 74%, Pd 25% |
| 127.4 | Ag | 1.37 | 7.84 | 117 | 0.25 | 20.7 | Cl 65%, Pd 34% |
| 133.6 | Ag | 3.66 | 13.8 | 261 | 0.19 | 42.8 | Cl 72%, Pd 27% |
| 145.6 | Ag | 0.740 | 3.29 | 56.3 | 0.21 | 7.9 | Cl 65%, Pd 35% |
| 169.8 | Ag | 1.57 | 11.7 | 152 | 0.30 | 16.6 | Cl 90% |
| 183.1 | Ag | 2.43 | 11.8 | 192 | 0.23 | 18.3 | Cl 87% |
| 198.7 | Ag | 0.215 | 23.6 | 175 | 0.68 | 14.6 | Cl 96% |
| 262.3 | Ag | 2.84 | 22.8 | 288 | 0.31 | 15.4 | Cl 97%; stretches Pd–Cl |
| 268.8 | Ag | 6.44 | 31.9 | 513 | 0.23 | 26.5 | Cl 96%; stretches Pd–Cl |
| 285.3 | Ag | 42.7 | 28.7 | 2123 | 0.04 | 100.0 | Cl 89%; stretches Pd–Cl |
| 307.6 | Ag | 3.63 | 79.5 | 720 | 0.50 | 30.3 | Cl 90%; stretches Pd–Cl |
| 313.2 | Ag | 3.69 | 70.7 | 661 | 0.47 | 27.0 | Cl 73%, Pd 27%; stretches Pd–Cl |
| 319.0 | Ag | 2.02 | 32.1 | 315 | 0.44 | 12.6 | Cl 66%, Pd 34%; stretches Pd–Cl |
| 331.3 | Ag | 21.1 | 32.1 | 1175 | 0.09 | 44.2 | Cl 68%, Pd 32%; stretches Pd–Cl |
| 338.1 | Ag | 27.1 | 39.7 | 1497 | 0.09 | 54.7 | Cl 65%, Pd 35%; stretches Pd–Cl |

The Raman tensors are static ones, which hold for a laser well below the crystal's electronic transitions. On its k-mesh, r²SCAN+rVV10 gives a gap of 1.10 eV and a smallest direct gap of 1.13 eV. The r²SCAN run for the field gives a gap of 1.10 eV on its own mesh. HSE06 gives 2.38 eV, on the mesh of its run in a field. The laser's 2.33 eV lies within the range of these gaps, so the light may be absorbed, and the scattering may be resonant or nearly so.

These gaps are only a guide to where absorption starts, since semilocal functionals tend to make gaps too small, a k-mesh can miss the band edges, and excitons are left out. The modes' frequencies and symmetries don't depend on the laser, but the strengths are those of scattering far from resonance, and a spectrum measured with this laser may have different ones.

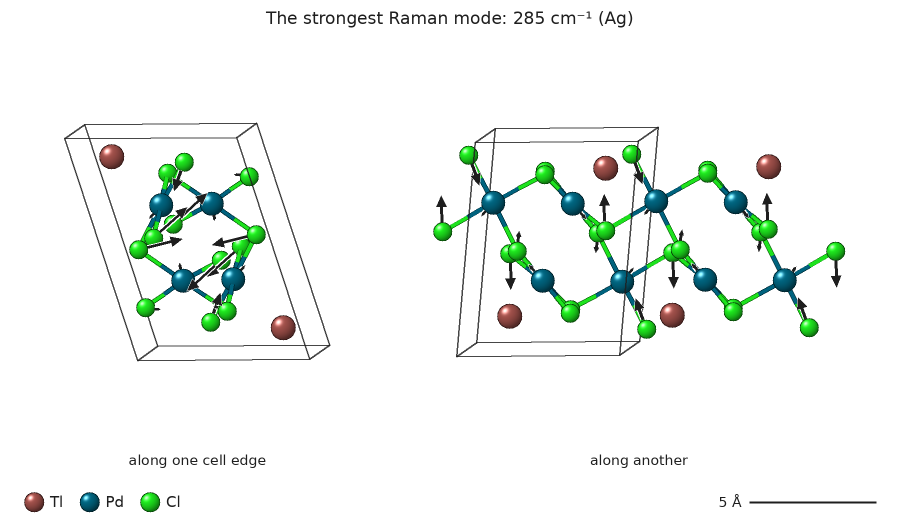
The strongest Raman mode of polymorph S1 of TlPd2Cl5, at 285 cm⁻¹ (Ag). Its kinetic energy and motion: Cl 89%; stretches Pd–Cl. The arrows give the atoms' displacements, much enlarged and seen along two edges of the cell. Those under 15% of the largest are left out.

With each line a Lorentzian of 6 cm⁻¹, an assumed width, the spectrum's peaks are as follows, in % of the tallest.

| cm⁻¹ | Height |
| --- | --- |
| 31 | 90.7 |
| 55 | 90.6 |
| 74 | 36.7 |
| 85 | 44.8 |
| 98 | 46.5 |
| 111 | 53.5 |
| 128 | 31.7 |
| 134 | 48.0 |
| 145 | 12.2 |
| 170 | 18.2 |
| 183 | 19.9 |
| 198 | 15.7 |
| 263 | 22.2 |
| 269 | 32.3 |
| 285 | 100.0 |
| 308 | 39.6 |
| 313 | 38.9 |
| 332 | 54.6 |
| 338 | 62.0 |

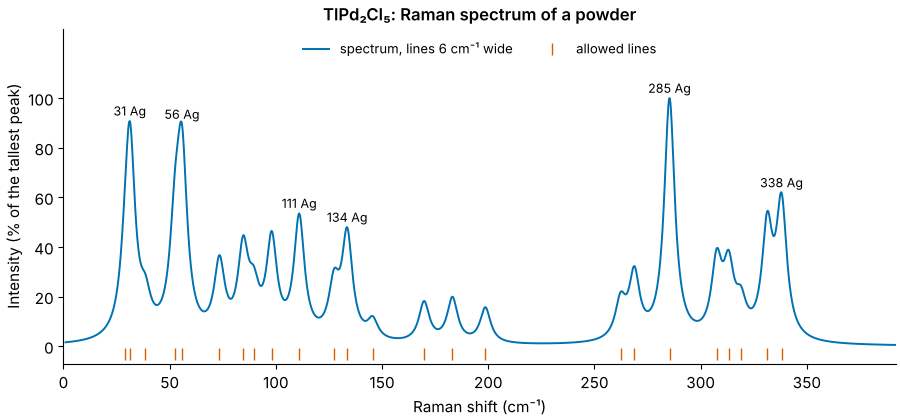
The Stokes Raman spectrum of a powder of polymorph S1 of TlPd2Cl5, for a laser at 532 nm and 300 K, with resonance left out, with an assumed width of 6 cm⁻¹. The ticks mark every real line that symmetry allows.

## Error bars

The program's estimate of 0.0902 Å² is 0% of the largest slope, 30.1 Å². An area goes as a slope's square, so the strongest lines' areas are within about 1%, and weak lines' less well.

The error bars are numerical, and rounded up. They leave out the functional's own error, which is usually the larger, and all effects of temperature.

```
Our DFT code, r²SCAN, the Raman tensors by third-order perturbation theory: 16 atoms (P-1 at rest), 4×4×3 k-points, 500 eV, 15 s on one NVIDIA H100 GPU
```

## Limits

The polarisability is the static one. Widths are assumed, and overtones and longitudinal lines are left out.
